# Elastic constants: MgGa2Ge20, polymorph F1 (part 2 of 2)

Calculated with VASP (r²SCAN+rVV10).

MgGa2Ge20 is treated as an alloy, with no charges.

## Elastic constants of MgGa2Ge20, polymorph F1

The last point's cell, positions and forces are:

```
  volume of cell :      520.53
      direct lattice vectors                 reciprocal lattice vectors
    -2.055166700 -3.489856000 -0.000000000    -0.243289267 -0.143272387  0.018371471
     2.055166700 -3.489856000 -0.000000000     0.243289267 -0.143272387 -0.009185736
     2.055166700  1.163285300 36.288148700     0.000000000 -0.000000000  0.027557206

 POSITION                                       TOTAL-FORCE (eV/Angst)
 -----------------------------------------------------------------------------------
     -0.00000     -2.38986     26.10022        -0.000000      0.000043      0.000013
      2.05517     -1.19381     23.85225         0.000000     -0.001316      0.000221
      2.05517     -1.19522     28.34856         0.000000      0.000460      0.000303
     -0.00000     -2.30238      1.82717         0.000000      0.000230      0.000025
     -0.00000     -2.29440      8.36905        -0.000000      0.000443     -0.000097
     -0.00000     -4.63489     14.08232        -0.000000     -0.000309     -0.000028
     -0.00000     -2.33334     18.14012         0.000000      0.000023      0.000039
      2.05517     -3.53456     24.69994        -0.000000     -0.000101     -0.000037
      2.05517     -1.18109     30.79854        -0.000000      0.000006      0.000028
      2.05517     -3.53574     27.50066         0.000000      0.000376     -0.000191
      2.05517     -1.18304     21.40198        -0.000000     -0.000525     -0.000080
      2.05517     -3.48391     17.34129        -0.000000     -0.000216     -0.000053
     -0.00000     -2.33358     20.60048         0.000000     -0.000702     -0.000120
      0.00000     -2.33032     34.05971        -0.000000      0.000280      0.000039
     -0.00000     -2.33146     31.59960        -0.000000     -0.000081     -0.000044
     -0.00000     -4.64200      1.03020         0.000000      0.000524      0.000068
     -0.00000     -2.29358     10.82575        -0.000000     -0.000377     -0.000000
      2.05517     -3.48058     34.85838         0.000000      0.000011     -0.000120
      2.05517     -3.44533      7.56751         0.000000      0.000327     -0.000006
      2.05517     -3.44742      5.08600        -0.000000      0.000493      0.000050
     -0.00000     -2.29716      4.28425        -0.000000      0.000751     -0.000108
      2.05517     -3.48424     14.88081        -0.000000     -0.000214      0.000036
     -0.00000     -4.63275     11.62298        -0.000000     -0.000125      0.000063
 -----------------------------------------------------------------------------------
    total drift:                                0.000430      0.007301      0.007344
```

Strain 2 reversed is ε₁ = −2%.

```
point 1
DAV:  65    -0.295133686458E+03   -0.86801E-06   -0.74679E-06 31080   0.207E-02
   1 F= -.29513369E+03 E0= -.29513369E+03  d E =0.000000E+00
  in kB      20.14669    -9.67519   -13.53919    -0.00000     0.43439     0.00000
  largest force 187.3 meV/Å
point 2
DAV:  17    -0.295149625191E+03    0.56025E-08   -0.30491E-07 16650   0.491E-03
   1 F= -.29514963E+03 E0= -.29514963E+03  d E =0.000000E+00
  in kB      29.64500     7.51265     4.58158    -0.00000     0.21062    -0.00000
  largest force 44.1 meV/Å
point 3
DAV:  13    -0.295148136829E+03    0.10023E-05   -0.23204E-06 22635   0.405E-02
   1 F= -.29514814E+03 E0= -.29514814E+03  d E =0.000000E+00
  in kB      25.89873     5.83652     1.97435    -0.00000     0.25246    -0.00000
  largest force 41.6 meV/Å
point 4
DAV:  11    -0.295150251883E+03   -0.71354E-06   -0.11147E-06 18795   0.101E-02
   1 F= -.29515025E+03 E0= -.29515025E+03  d E =0.000000E+00
  in kB      25.22240     3.23211    -0.20235    -0.00000     0.22882    -0.00000
  largest force 14.8 meV/Å
point 5
DAV:  14    -0.295149551030E+03   -0.36293E-06   -0.76841E-07 16575   0.149E-02
   1 F= -.29514955E+03 E0= -.29514955E+03  d E =0.000000E+00
  in kB      28.92726     7.30270     3.44342    -0.00000     0.22281    -0.00000
  largest force 31.6 meV/Å
point 6
DAV:  14    -0.295150251423E+03    0.86475E-07   -0.53396E-07 16290   0.208E-02
   1 F= -.29515025E+03 E0= -.29515025E+03  d E =0.000000E+00
  in kB      28.64929     6.74982     3.18810    -0.00000     0.23197    -0.00000
  largest force 10.1 meV/Å
point 7
DAV:  14    -0.295150305207E+03   -0.32145E-07   -0.31162E-07 15660   0.446E-03
   1 F= -.29515031E+03 E0= -.29515031E+03  d E =0.000000E+00
  in kB      28.72648     6.82888     3.22992    -0.00000     0.21230    -0.00000
  largest force 7.3 meV/Å
point 8
DAV:  14    -0.295150333541E+03   -0.51528E-07   -0.73761E-08 15120   0.422E-03
   1 F= -.29515033E+03 E0= -.29515033E+03  d E =0.000000E+00
  in kB      28.45678     6.55157     2.97697    -0.00000     0.20399    -0.00000
  largest force 1.5 meV/Å
point 9
DAV:  14    -0.295150352382E+03    0.21431E-06   -0.23324E-07 14805   0.148E-02
   1 F= -.29515035E+03 E0= -.29515035E+03  d E =0.000000E+00
  in kB      28.48438     6.53395     3.00208    -0.00000     0.20173    -0.00000
  largest force 3.9 meV/Å
point 10
DAV:  14    -0.295150352290E+03    0.78653E-08   -0.93151E-09 13815   0.267E-03
   1 F= -.29515035E+03 E0= -.29515035E+03  d E =0.000000E+00
  in kB      28.53319     6.58306     3.05082    -0.00000     0.20165    -0.00000
  largest force 3.9 meV/Å
```

The last point's cell, positions and forces are:

```
  volume of cell :      500.12
      direct lattice vectors                 reciprocal lattice vectors
    -1.974571900 -3.489856000 -0.000000000    -0.253219445 -0.143272387  0.018371471
     1.974571900 -3.489856000 -0.000000000     0.253219445 -0.143272387 -0.009185736
     1.974571900  1.163285300 36.288148700     0.000000000 -0.000000000  0.027557206

 POSITION                                       TOTAL-FORCE (eV/Angst)
 -----------------------------------------------------------------------------------
     -0.00000     -2.25356     26.10055         0.000000     -0.000332      0.000093
      1.97457     -1.12608     23.84584        -0.000000      0.000449      0.002625
      1.97457     -1.12459     28.35566         0.000000     -0.000421     -0.003900
      0.00000     -2.35788      1.83603         0.000000     -0.000224      0.000097
      0.00000     -2.36780      8.37666        -0.000000      0.000750      0.000719
      0.00000     -4.67353     14.07382         0.000000     -0.000172      0.000239
      0.00000     -2.31511     18.14865         0.000000     -0.000475     -0.000763
      1.97457     -3.43690     24.69845         0.000000     -0.001409      0.001248
      1.97457     -1.14157     30.78976         0.000000     -0.000549      0.000853
      1.97457     -3.43584     27.50273         0.000000     -0.001209     -0.001377
      1.97457     -1.13621     21.41102         0.000000     -0.000496     -0.000833
      1.97457     -3.49247     17.33350         0.000000     -0.000702     -0.000549
      0.00000     -2.31347     20.59256         0.000000     -0.000927      0.000354
     -0.00000     -2.32341     34.05109        -0.000000     -0.000002      0.000789
     -0.00000     -2.31927     31.60764         0.000000     -0.000268      0.000385
      0.00000     -4.67004      1.02135        -0.000000      0.000430      0.000633
      0.00000     -2.36527     10.81664        -0.000000      0.000775      0.000092
      1.97457     -3.50118     34.86583         0.000000     -0.000290      0.000062
      1.97457     -3.54482      7.55788        -0.000000      0.001175     -0.000580
      1.97457     -3.54258      5.09549        -0.000000      0.001095      0.000061
      0.00000     -2.36511      4.27662        -0.000000      0.000942     -0.000558
      1.97457     -3.49620     14.88924        -0.000000      0.000578     -0.000341
      0.00000     -4.67776     11.63074        -0.000000      0.001284      0.000649
 -----------------------------------------------------------------------------------
    total drift:                                0.000220      0.003661      0.011464
```

### From the stresses to their changes

With a finite basis, VASP's normal stresses carry an offset, which its energies don't, and which falls as one over the volume. It can be read from any strain that changes the volume, provided that both its cells settled and stayed in the same state. Between the two signs, Simpson's rule gives the work per volume as (σ₊ + 4σ₀ + σ₋)·ε/3, and the excess of that over the rise in energy per volume, divided by the change in relative volume, is the offset.

| strain | work (MPa) | rise in energy (MPa) | change in relative volume | offset (GPa) |
| --- | --- | --- | --- | --- |
| 1 | 6.60 | -3.74 | 0.040 | 0.258 |
| 2 | 7.64 | -1.76 | 0.040 | 0.235 |

Their median, 0.247 GPa, times the unstrained volume over the cell's own, is taken off every normal stress from here on. The values span 0.023 GPa. That leaves the unstrained cell with a stress of 0.015 0.015 0.021 0.000 0.000 0.000 GPa.

Strain 1. Less the offset, the relaxed stress is 0.502 0.494 2.866 1.305 0.000 0.000 GPa, and the opposite strain's -0.691 -0.570 -3.224 -1.450 0.000 0.000. Half their difference is 0.597 0.532 3.045 1.377 0.000 0.000 GPa. From the first points, with the atoms clamped, it is 0.287 0.175 3.562 1.627 0.000 0.000 GPa. The atoms relaxed away from where the strain put them. Taking half the difference between the two signs, the root mean square and the largest shift of each element are, in mÅ: Mg 3.1 and 3.1; Ga 34.2 and 37.6; Ge 15.1 and 22.4.

Strain 2. Less the offset, the relaxed stress is 2.709 0.841 0.544 0.019 0.000 0.000 GPa, and the opposite strain's -3.105 -0.910 -0.557 -0.020 0.000 0.000. Half their difference is 2.907 0.876 0.550 0.020 0.000 0.000 GPa. From the first points, with the atoms clamped, it is 2.697 -0.034 -0.402 0.039 0.000 0.000 GPa. The atoms relaxed away from where the strain put them. Taking half the difference between the two signs, the root mean square and the largest shift of each element are, in mÅ: Mg 68.2 and 68.2; Ga 34.8 and 35.5; Ge 29.1 and 50.0.

### Checks

The energies give a second estimate of each strain's stiffness, ε·Cε/|ε|², which owes nothing to the stresses. It can be much noisier, since the number of plane waves changes in steps with the cell, and so is only a check against gross errors. The sag is the work done on a cell, by the trapezoid rule, less its rise in energy, as a mean over the two signs. It is near zero if the response is linear, and large if the atoms or electrons fell into another state.

| strain | stiffness from the stresses (GPa) | from the energies (GPa) | mean sag (meV/atom) | largest shift of an atom (mÅ) | largest stress that the fit misses (GPa) |
| --- | --- | --- | --- | --- | --- |
| 1 | 78.6 | 78.9 | -0.022 | 47.5 | 0.005 |
| 2 | 145.3 | 144.9 | 0.012 | 73.0 | 0.010 |

To test the strain's size, strain 1 was repeated at half of it.

For ε₃ = 1%, ε₄ = 1.5%, the points were:

```
point 1
DAV:  28    -0.295198217691E+03   -0.57894E-06   -0.71036E-06 24555   0.220E-02
   1 F= -.29519822E+03 E0= -.29519822E+03  d E =0.000000E+00
  in kB      -3.04262    -2.45999   -18.43397     0.00000    -7.96432    -0.00000
  largest force 124.9 meV/Å
point 2
DAV:  10    -0.295204782676E+03    0.77187E-06   -0.43328E-06 27615   0.582E-02
   1 F= -.29520478E+03 E0= -.29520478E+03  d E =0.000000E+00
  in kB      -7.68730    -7.48266   -19.65670     0.00000    -6.73146     0.00000
  largest force 21.5 meV/Å
point 3
DAV:   9    -0.295204802574E+03    0.67041E-06   -0.86139E-06 33420   0.329E-02
   1 F= -.29520480E+03 E0= -.29520480E+03  d E =0.000000E+00
  in kB      -5.81472    -5.59534   -17.97071     0.00000    -6.78136    -0.00000
  largest force 13.5 meV/Å
point 4
DAV:   8    -0.295204879720E+03   -0.31741E-06   -0.81793E-06 32190   0.413E-02
   1 F= -.29520488E+03 E0= -.29520488E+03  d E =0.000000E+00
  in kB      -5.87912    -5.68463   -18.11357     0.00000    -6.77350     0.00000
  largest force 3.0 meV/Å
point 5
DAV:  14    -0.295204880842E+03   -0.79801E-06   -0.54112E-07 14850   0.484E-02
   1 F= -.29520488E+03 E0= -.29520488E+03  d E =0.000000E+00
  in kB      -5.17268    -4.94974   -17.35462     0.00000    -6.75668    -0.00000
  largest force 2.1 meV/Å
point 6
DAV:  14    -0.295204880916E+03    0.34794E-07   -0.27888E-07 14490   0.198E-02
   1 F= -.29520488E+03 E0= -.29520488E+03  d E =0.000000E+00
  in kB      -5.07066    -4.86614   -17.25311     0.00000    -6.75279    -0.00000
  largest force 1.1 meV/Å
point 7
DAV:  14    -0.295204881167E+03    0.33906E-08   -0.56784E-09 14625   0.234E-03
   1 F= -.29520488E+03 E0= -.29520488E+03  d E =0.000000E+00
  in kB      -5.20333    -4.99870   -17.38538     0.00000    -6.75260    -0.00000
  largest force 1.1 meV/Å
point 8
DAV:  14    -0.295204881179E+03    0.53988E-08   -0.29558E-09 14625   0.111E-03
   1 F= -.29520488E+03 E0= -.29520488E+03  d E =0.000000E+00
  in kB      -5.21436    -5.00969   -17.39652     0.00000    -6.75260    -0.00000
  largest force 1.1 meV/Å
```

For ε₃ = −1%, ε₄ = −1.5%, the points were:

```
point 1
DAV:  59    -0.295196628060E+03   -0.84908E-06   -0.10556E-06 20760   0.860E-03
   1 F= -.29519663E+03 E0= -.29519663E+03  d E =0.000000E+00
  in kB      -3.03875    -3.62217    14.13996    -0.00000     8.36815     0.00000
  largest force 134.4 meV/Å
point 2
DAV:  11    -0.295204366466E+03   -0.16283E-06   -0.11093E-06 19035   0.142E-02
   1 F= -.29520437E+03 E0= -.29520437E+03  d E =0.000000E+00
  in kB      -2.06576    -2.56127    10.60761    -0.00000     7.04546     0.00000
  largest force 24.2 meV/Å
point 3
DAV:  10    -0.295204238975E+03   -0.80704E-06   -0.63398E-06 30855   0.179E-02
   1 F= -.29520424E+03 E0= -.29520424E+03  d E =0.000000E+00
  in kB      -0.39111    -0.86391    12.25725    -0.00000     7.23100     0.00000
  largest force 15.1 meV/Å
point 4
DAV:  10    -0.295204430940E+03   -0.43388E-06   -0.89626E-07 16980   0.133E-02
   1 F= -.29520443E+03 E0= -.29520443E+03  d E =0.000000E+00
  in kB      -0.94261    -1.42610    11.80657    -0.00000     7.12765     0.00000
  largest force 5.9 meV/Å
point 5
DAV:  14    -0.295204423978E+03    0.37326E-06   -0.19570E-07 14715   0.113E-02
   1 F= -.29520442E+03 E0= -.29520442E+03  d E =0.000000E+00
  in kB       0.09799    -0.38781    12.81136    -0.00000     7.14755     0.00000
  largest force 4.4 meV/Å
point 6
DAV:  14    -0.295204434067E+03    0.35373E-06   -0.28100E-07 13860   0.374E-02
   1 F= -.29520443E+03 E0= -.29520443E+03  d E =0.000000E+00
  in kB       0.53925     0.04111    13.21744    -0.00000     7.13049     0.00000
  largest force 1.8 meV/Å
point 7
DAV:  14    -0.295204434257E+03    0.95679E-08   -0.95758E-09 13590   0.151E-03
   1 F= -.29520443E+03 E0= -.29520443E+03  d E =0.000000E+00
  in kB       0.51705     0.02048    13.19664    -0.00000     7.13115     0.00000
  largest force 1.3 meV/Å
```

Less the offset, the relaxed stress is 0.277 0.257 1.495 0.675 0.000 0.000 GPa, and the opposite strain's -0.301 -0.251 -1.569 -0.713 0.000 0.000. Half their difference is 0.289 0.254 1.532 0.694 0.000 0.000 GPa. Doubled, that is 0.578 0.508 3.064 1.388 0.000 0.000 GPa, against the whole strain's 0.597 0.532 3.045 1.377 0.000 0.000. The difference has a part of 0.0081 GPa that is common to the three normal stresses, and at most 0.0270 GPa besides. The first is read as noise in the pressure, which any strain would have, and over a normal strain of 2% it is 0.40 GPa in a constant. The second holds noise as well as any curvature, and over the whole strain's smallest component, 2%, it is 1.35 GPa.

### The tensor

A least-squares fit of a tensor with the crystal's symmetry to all these stresses has 2 to spare. It leaves at most 0.48 GPa unexplained in a constant, and a standard deviation of 0.42 GPa. With the atoms relaxed it is, in GPa:

```
   145.3     43.8     28.0      1.1      0.0      0.0
    43.8    145.3     28.0     -1.1      0.0      0.0
    28.0     28.0    152.3      0.0      0.0      0.0
     1.1     -1.1      0.0     45.9      0.0      0.0
     0.0      0.0      0.0      0.0     45.9      1.1
     0.0      0.0      0.0      0.0      1.1     50.8
```

With the atoms clamped it is:

```
   134.8     -1.7      1.0      1.9      0.0      0.0
    -1.7    134.8      1.0     -1.9      0.0      0.0
     1.0      1.0    178.1      0.0      0.0      0.0
     1.9     -1.9      0.0     54.2      0.0      0.0
     0.0      0.0      0.0      0.0     54.2      1.9
     0.0      0.0      0.0      0.0      1.9     68.3
```

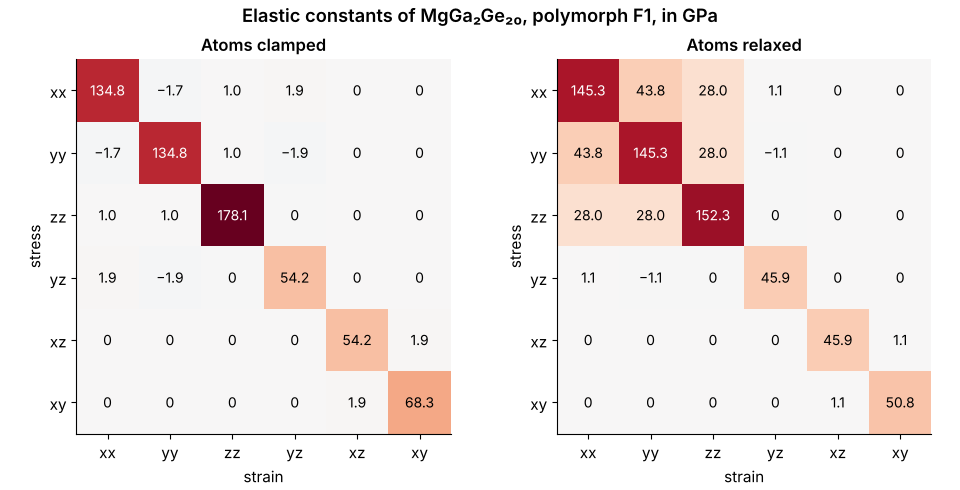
The elastic constants of polymorph F1 in GPa, with the atoms carried along by the strain (left) and after they relax (right). Relaxation can only lower a diagonal constant, yet one is 8% higher after it, so the clamped constants are unreliable.

The error bar of a constant is taken as the root of the summed squares of the fit's scatter and the change with the size of the strain, which is √(0.42² + 1.35²) = 1.41 GPa. A constant with an index of 1, 2 or 3 also has the noise in the pressure, which makes √(1.41² + 0.40²) = 1.47 GPa. It covers those alone, as far as the runs here test them. It leaves out the k-mesh, which wasn't tested, the cutoff, the Fourier grids, the limit on forces, the stress left in the unstrained cell, the functional's error and the effect of temperature.

A crystal is mechanically stable if every strain costs energy, which needs all six eigenvalues to be positive in Kelvin's form, where each shear's row and column is multiplied by √2. They are 91.4, 91.4, 102.0, 102.0, 127.0 and 214.4 GPa. It is mechanically stable, since the tensor's least eigenvalue is 91.4 GPa, for a strain in the proportions ε₁ = −0.1, ε₂ = 0.1, ε₄ = 1. This tests uniform strains only. The atoms relax within each strained cell's own size and symmetry, so an unstable vibration need not show.

One diagonal constant is 8% higher with the atoms relaxed than clamped, which relaxation can't do. The clamped constants come from first points that weren't repeated, and are unreliable.

### A polycrystal's moduli

The compliance is the tensor's inverse. In 1/TPa it is:

```
    7.72    -2.13    -1.03    -0.23     0.00     0.00
   -2.13     7.72    -1.03     0.23     0.00     0.00
   -1.03    -1.03     6.95     0.00     0.00     0.00
   -0.23     0.23     0.00    21.79     0.00     0.00
    0.00     0.00     0.00     0.00    21.79    -0.45
    0.00     0.00     0.00     0.00    -0.45    19.70
```

Voigt's bound gives every grain the same strain. With A = C₁₁ + C₂₂ + C₃₃ = 443.0, B = C₁₂ + C₁₃ + C₂₃ = 99.8 and D = C₄₄ + C₅₅ + C₆₆ = 142.6 GPa, the bulk modulus is (A + 2B)/9 = 71.4 GPa and the shear modulus (A − B + 3D)/15 = 51.4 GPa. Reuss's bound gives every grain the same stress. The same sums of the compliance are A′ = 22.39, B′ = -4.19 and D′ = 63.28 per TPa, so the bulk modulus is 1/(A′ + 2B′) = 71.3 GPa and the shear modulus 15/(4A′ − 4B′ + 3D′) = 50.7 GPa.

Hill's means of the two bounds are K = 71.4 GPa and G = 51.0 GPa. Young's modulus is then 9KG/(3K + G) = 123.6 GPa, and Poisson's ratio (3K − 2G)/(6K + 2G) = 0.211. The universal index of anisotropy comes from the ratios of the bounds, as 5 × 51.403/50.653 + 71.387/71.341 − 6 = 0.07, where an isotropic solid has 0.

Pugh's ratio K/G is 1.40. The larger it is, the more easily the crystal shears for its resistance to compression.

### How it depends on direction

Written with four indices, C_ijkl is the entry of Voigt's matrix, and S_ijkl is that of the compliance above, halved for each of its two pairs of indices that is a shear. Along a unit vector n, Young's modulus is 1/(S_ijkl n_i n_j n_k n_l), and the linear compressibility, by which a pressure shortens that direction, is S_ijkk n_i n_j. The shear modulus and Poisson's ratio also depend on a second direction at right angles, so the table has their ranges. The squares of the three sound speeds are the eigenvalues of C_ijkl n_j n_l over the density. The directions are those of the conventional cell.

| direction | Young's modulus (GPa) | linear compressibility (1/TPa) | shear modulus (GPa) | Poisson's ratio | sound speeds (km/s) |
| --- | --- | --- | --- | --- | --- |
| [1 0 0] | 129.5 | 4.56 | 45.7 to 51.0 | 0.13 to 0.28 | 2.95, 3.11, 5.26 |
| [0 0 1] | 144.0 | 4.89 | 45.9 | 0.15 | 2.95, 2.95, 5.38 |
| [1 −1 0] | 129.5 | 4.56 | 45.9 to 50.8 | 0.13 to 0.28 | 2.95, 3.11, 5.26 |
| [1 0 1] | 143.8 | 4.89 | 45.9 to 46.0 | 0.15 | 2.95, 2.96, 5.38 |
| [1 −1 1] | 143.5 | 4.89 | 45.9 to 46.0 | 0.15 | 2.96, 2.96, 5.38 |
| [1 −1 −1] | 143.5 | 4.89 | 45.8 to 46.2 | 0.15 | 2.95, 2.97, 5.38 |

Over all directions, given as Cartesian unit vectors, Young's modulus runs from 114.2 GPa along (0.67, -0.39, 0.64) to 144.0 GPa along (0.00, 0.00, 1.00), and the linear compressibility runs from 4.56 per TPa along (0.00, 1.00, 0.00) to 4.89 per TPa along (0.00, 0.00, 1.00). The shear modulus runs from 45.7 to 59.8 GPa, and Poisson's ratio from 0.13 to 0.28.

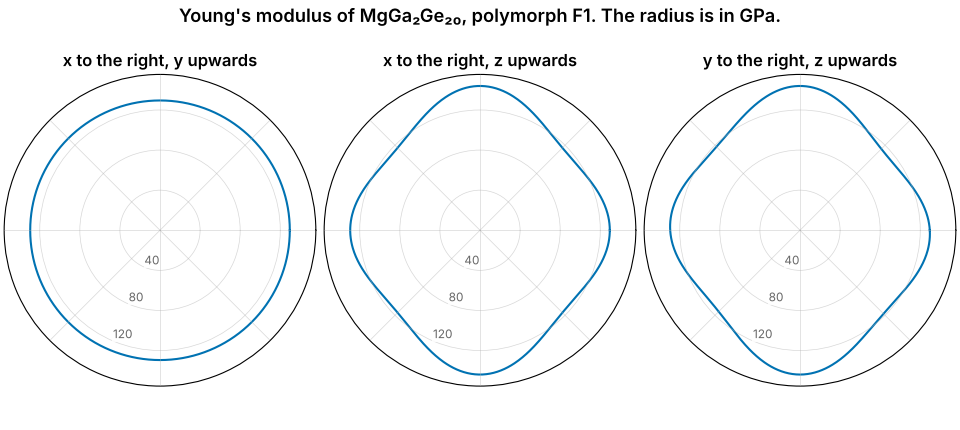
Young's modulus of polymorph F1 along each direction in the three Cartesian planes. An isotropic solid would give three equal circles. Over all directions, in these planes or not, it runs from 114.2 to 144.0 GPa.

### Sound and the Debye temperature

With the standard atomic masses, the cell's 1616.35 u in 510.33 Å³ make a density ρ of 5.259 g/cm³. In a polycrystal the longitudinal speed is √((K + 4G/3)/ρ) = 5.148 km/s and the transverse √(G/ρ) = 3.115 km/s. With these as v_l and v_t, Debye's mean speed is v = [(2/v_t³ + 1/v_l³)/3]^(−1/3) = 3.443 km/s. Averaging the single crystal's own 1/v³ over directions gives 3.438 km/s instead. With 23 atoms in the cell, Debye's wave number is k_D = (6π² N/V)^(1/3) = 1.3871 per Å, and the Debye temperature is ħ k_D v/k_B = 365 K. It governs the lattice's heat capacity at low temperatures, and ignores the optical branches.

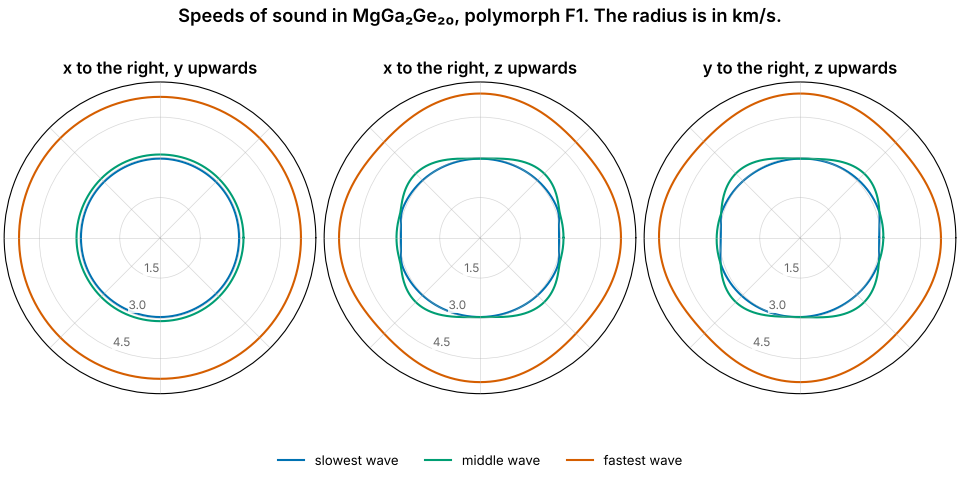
The phase speeds of the three sound waves of polymorph F1 along each direction in the three Cartesian planes. In these planes the slowest falls to 2.95 km/s, and the fastest reaches 5.38 km/s.

For error bars, the working above was repeated on 1,000 tensors. In each, every independent constant was shifted by a Gaussian draw with a standard deviation of 1.41 GPa. The noise in the pressure, 0.40 GPa, was drawn once for all the constants whose indices are both at most 3, and separately for each that has one such index. Half the range that holds the middle 68% of the results gives K = 71.4 ± 0.9 GPa, G = 51.0 ± 0.8 GPa, a Young's modulus of 123.6 ± 1.5 GPa, a Poisson's ratio of 0.211 ± 0.005, a longitudinal speed of 5.15 ± 0.02 km/s, a transverse speed of 3.11 ± 0.02 km/s and a Debye temperature of 365 ± 3 K. These leave out the uncertainty of Hill's mean itself, which the bounds put within ±0.0 GPa for K and ±0.4 GPa for G.

### Films

A film that is held to a substrate has an equal strain e in its plane and no stress on its faces. Its energy per volume is M e², where M is the plane's biaxial modulus, and its strain along the normal is proportional to e. The tensor gives these for the low-index planes:

| plane | biaxial modulus (GPa) | normal strain over e | energy at a misfit of 2% (meV/atom) |
| --- | --- | --- | --- |
| (1 0 0) | 159.0 | -0.49 | 8.8 |
| (0 0 1) | 178.8 | -0.37 | 9.9 |
| (1 1 0) | 159.1 | -0.49 | 8.8 |
| (1 0 1) | 159.2 | -0.49 | 8.8 |
| (1 0 −1) | 158.8 | -0.50 | 8.8 |
| (1 1 1) | 159.1 | -0.49 | 8.8 |

### How far to trust it

These are the constants of a perfect crystal at 0 K without vibrations. Warming usually softens a crystal, and pores soften a polycrystal much more. No error bar here covers the functional's own error.

Further known sources of error: a numerical error that none of the above covers.
